# The statistical mechanics of Mn2Cu2Sn2O9

The nominal charges in Mn2Cu2Sn2O9 are Mn +4, Cu +1, Sn +4 and O -2. This works out the orderings within each of its polymorphs, which polymorph is lowest at each temperature, and whether it would split into other compounds. These energies come from a learned interatomic potential, not from DFT, and are for static structures at zero pressure. Heights are in meV per atom above the lowest state that the search found. A structure is given by its space group, its conventional cell in Å and degrees, and one atom of each site, with its Wyckoff position and fractional coordinates. Wave vectors and meshes refer to the primitive cell that was calculated, which isn't always the one printed. An atom's neighbours are those within 1.2 times the distance of its nearest, with each distance scaled by the two atoms' covalent radii, and any within the sum of those radii.

## Exchanges

The energy in eV to exchange two atoms and relax, from the cheapest to the dearest exchange tried:
In S1, in a cell of 60 atoms: Mn with Cu, 0.54 to 1.08; Mn with Sn, 0.44 to 1.21; Cu with Sn, 1.17 to 2.55.
In S528, in a cell of 60 atoms: Mn with Cu, 0.25 to 1.47; Mn with Sn, 0.09 to 0.99; Cu with Sn, -0.14 to 4.30.
In S566, in a cell of 60 atoms: Mn with Cu, 0.20 to 0.59; Mn with Sn, 0.04 to 0.99; Cu with Sn, 0.88 to 2.41.

## Framework F1

Framework F1 was taken from state S1. In its cell of 60 atoms, Mn, Cu and Sn share sites, which gives 9465511770 arrangements. With the shared sites taken as alike it has space group P-1, and 4 symmetry operations map the cell on itself. 2081 distinct ones were relaxed. A lattice cluster expansion proposed most of them, by importance sampling, but every energy is the potential's own. In 49 the atoms left the framework as they relaxed.

At 300 K, kT = 0.02585 eV. For F1, the 10 largest terms g exp(−ΔE/kT), with ΔE in eV for the cell of 60 atoms above its lowest ordering, and g the number of arrangements that an ordering stands for:
1 × exp(−0.0000/0.02585) = 1
4 × exp(−0.4649/0.02585) = 6.2e-08
4 × exp(−0.4739/0.02585) = 4.367e-08
4 × exp(−0.4825/0.02585) = 3.141e-08
4 × exp(−0.5356/0.02585) = 4.028e-09
4 × exp(−0.5400/0.02585) = 3.392e-09
4 × exp(−0.5513/0.02585) = 2.193e-09
4 × exp(−0.5556/0.02585) = 1.855e-09
4 × exp(−0.5821/0.02585) = 6.666e-10
4 × exp(−0.5941/0.02585) = 4.181e-10
The other 2071 orderings add 6.514e-10.
Z = 1, so F = −kT ln Z = 0.0000 eV for the cell, or 0.00 meV/atom. The mean ΔE is 0.0000 eV, so S = ln Z + ⟨ΔE⟩/kT = 0.000 + 0.000 = 0.000 k for the cell, against ln 9465511770 = 22.971 k for a random arrangement.

The lowest ordering of F1:
P-1; a 5.560, b 8.161, c 8.388, α 112.8, β 106.1, γ 97.0
Mn 2i 0.673 0.159 0.502
Mn 1h 0.500 0.500 0.500
Mn 1g 0.000 0.500 0.500
Cu 2i 0.075 0.370 0.075
Cu 2i 0.592 0.190 0.152
Sn 2i 0.350 0.326 0.803
Sn 2i 0.039 0.018 0.203
O 2i 0.459 0.132 0.631
O 2i 0.197 0.528 0.357
O 2i 0.313 0.191 0.964
O 2i 0.606 0.809 0.679
O 2i 0.132 0.808 0.646
O 2i 0.687 0.517 0.340
O 2i 0.870 0.139 0.031
O 2i 0.731 0.468 0.988
O 2i 0.032 0.836 0.314
Mn has 4 to 6 O at 1.87–2.24 Å (uncounted ones from 2.27); Cu has 4 or 5 O at 1.89–2.21 Å; Sn has 6 O at 1.97–2.13 Å.
Volume 10.85 Å³/atom. Energy 0.0 meV/atom.

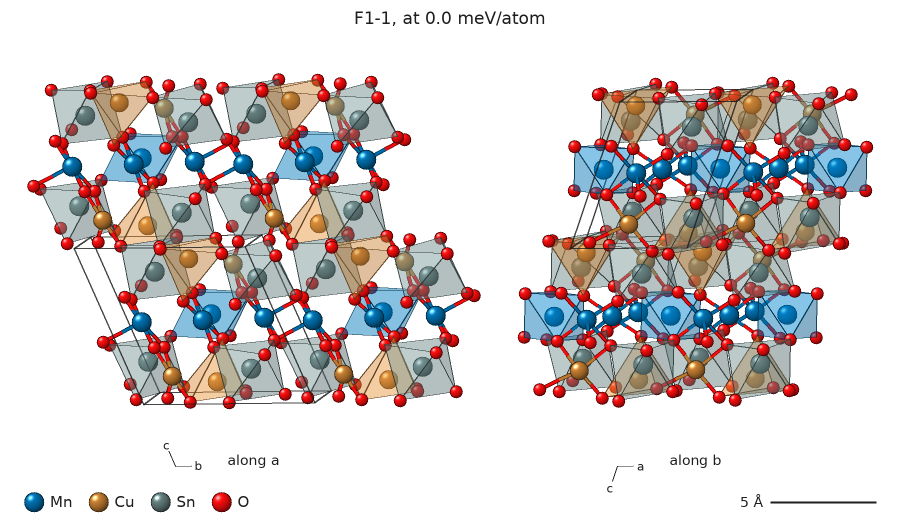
F1-1, at 0.0 meV/atom, seen along a (left) and along b (right), with its conventional cell outlined. Polyhedra are drawn round Mn, Cu and Sn where four to nine neighbours enclose it.

The special quasirandom structure of F1, relaxed:
P1; a 8.700, b 8.881, c 9.612, α 104.7, β 97.3, γ 109.4
Mn 0.418 0.620 0.929
Mn 0.535 0.015 0.167
Mn 0.894 0.832 0.182
Mn 0.075 0.879 0.553
Mn 0.301 0.122 0.329
Mn 0.377 0.337 0.680
Mn 0.816 0.627 0.845
Mn 0.614 0.408 0.438
Cu 0.969 0.495 0.327
Cu 0.494 0.997 0.504
Cu 0.120 0.903 0.955
Cu 0.203 0.373 0.176
Cu 0.275 0.564 0.536
Cu 0.033 0.514 0.673
Cu 0.008 0.489 0.005
Cu 0.904 0.101 0.078
Sn 0.249 0.747 0.244
Sn 0.616 0.681 0.318
Sn 0.920 0.120 0.432
Sn 0.747 0.250 0.744
Sn 0.451 0.990 0.828
Sn 0.585 0.398 0.068
Sn 0.679 0.822 0.702
Sn 0.111 0.158 0.817
O 0.471 0.851 0.969
O 0.004 0.668 0.165
O 0.606 0.642 0.802
O 0.031 0.664 0.523
O 0.225 0.565 0.340
O 0.968 0.339 0.138
O 0.253 0.923 0.432
O 0.292 0.949 0.159
O 0.503 0.843 0.322
O 0.389 0.333 0.487
O 0.919 0.916 0.710
O 0.539 0.176 0.348
O 0.125 0.145 0.019
O 0.653 0.656 0.111
O 0.734 0.473 0.289
O 0.278 0.597 0.059
O 0.763 0.047 0.218
O 0.861 0.855 0.381
O 0.010 0.364 0.483
O 0.489 0.161 0.688
O 0.068 0.068 0.286
O 0.513 0.158 0.029
O 0.704 0.054 0.839
O 0.442 0.809 0.641
O 0.739 0.421 0.928
O 0.770 0.444 0.658
O 0.994 0.319 0.826
O 0.893 0.850 0.996
O 0.440 0.437 0.217
O 0.041 0.658 0.865
O 0.629 0.639 0.510
O 0.121 0.130 0.602
O 0.217 0.969 0.788
O 0.742 0.081 0.557
O 0.279 0.505 0.710
O 0.375 0.365 0.886
Mn has 3 to 5 O at 1.75–2.19 Å (uncounted ones from 2.19); Cu has 3 to 6 O at 1.88–2.23 Å (uncounted ones from 2.29); Sn has 5 or 6 O at 1.93–2.30 Å (uncounted ones from 2.37).
Volume 10.98 Å³/atom. Energy +110.3 meV/atom.

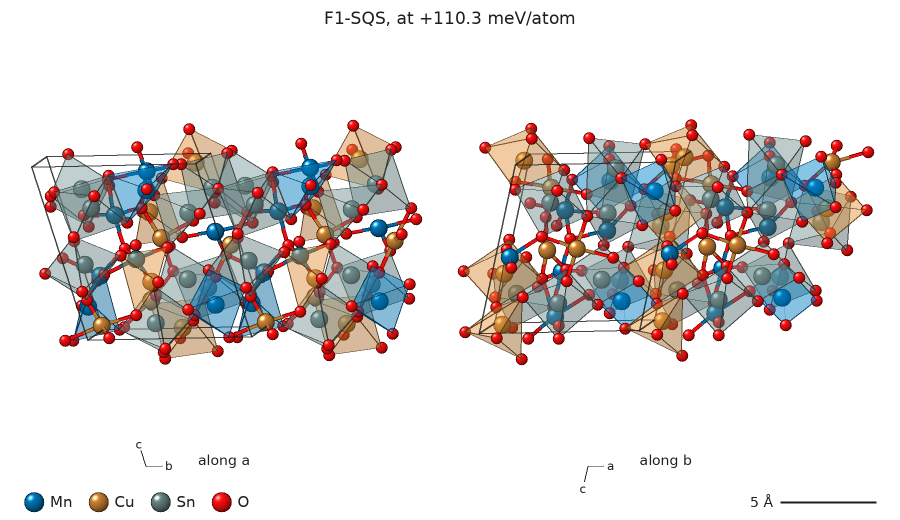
F1-SQS, at +110.3 meV/atom, seen along a (left) and along b (right), with its conventional cell outlined. Polyhedra are drawn round Mn, Cu and Sn where four to nine neighbours enclose it.

## Framework F2

Framework F2 was taken from state S528. In its cell of 60 atoms, Mn, Cu and Sn share sites, which gives 9465511770 arrangements. With the shared sites taken as alike it has space group Cmmm, and 12 symmetry operations map the cell on itself. 1514 distinct ones were relaxed. A lattice cluster expansion proposed most of them, by importance sampling, but every energy is the potential's own.

At 300 K, kT = 0.02585 eV. For F2, the 10 largest terms g exp(−ΔE/kT), with ΔE in eV for the cell of 60 atoms above its lowest ordering, and g the number of arrangements that an ordering stands for:
28.92 × exp(−0.0007/0.02585) = 28.12
12 × exp(−0.0000/0.02585) = 12
12 × exp(−0.0155/0.02585) = 6.594
11.23 × exp(−0.0151/0.02585) = 6.269
12 × exp(−0.0304/0.02585) = 3.7
12 × exp(−0.0377/0.02585) = 2.794
12 × exp(−0.0419/0.02585) = 2.369
12 × exp(−0.0425/0.02585) = 2.32
12 × exp(−0.0462/0.02585) = 2.009
6 × exp(−0.0307/0.02585) = 1.833
The other 1504 orderings add 5.514.
Z = 73.53, so F = −kT ln Z = -0.1111 eV for the cell, or -1.85 meV/atom. The mean ΔE is 0.0160 eV, so S = ln Z + ⟨ΔE⟩/kT = 4.298 + 0.618 = 4.916 k for the cell, against ln 9465511770 = 22.971 k for a random arrangement.

At 900 K, kT = 0.07756 eV. For F2, the 10 largest terms g exp(−ΔE/kT), with ΔE in eV for the cell of 60 atoms above its lowest ordering, and g the number of arrangements that an ordering stands for:
28.92 × exp(−0.0007/0.07756) = 28.65
12 × exp(−0.0000/0.07756) = 12
12 × exp(−0.0155/0.07756) = 9.829
11.23 × exp(−0.0151/0.07756) = 9.245
12 × exp(−0.0304/0.07756) = 8.107
12 × exp(−0.0377/0.07756) = 7.382
12 × exp(−0.0419/0.07756) = 6.988
12 × exp(−0.0425/0.07756) = 6.939
12 × exp(−0.0462/0.07756) = 6.614
12 × exp(−0.0599/0.07756) = 5.545
The other 1504 orderings add 166.4.
Z = 267.7, so F = −kT ln Z = -0.4335 eV for the cell, or -7.23 meV/atom. The mean ΔE is 0.1831 eV, so S = ln Z + ⟨ΔE⟩/kT = 5.590 + 2.362 = 7.951 k for the cell, against ln 9465511770 = 22.971 k for a random arrangement.

For F2 against temperature: the mean energy and the free energy of the arrangements (meV/atom above the lowest state, without vibrations), their entropy and heat capacity (k per atom), the lowest ordering's share, and the Warren–Cowley parameters of nearest shared sites (Mn-Cu, Mn-Sn, Cu-Sn), which are negative where unlike neighbours are commoner than by chance. Where the atoms' sizes differ much, that shell can miss the longer bonds, and since the parameters are normalised by the overall composition they can then pass their usual bounds. An ordering's symmetry copies count as arrangements here. A random arrangement's entropy is 0.383 k per atom.
100 K: E +25.0, F +24.4, S 0.068, C 0.010, lowest 28%, α 0.87 -0.11 0.63; 66% rests on samples worth 1 independent ones
200 K: E +25.1, F +23.8, S 0.077, C 0.013, lowest 21%, α 0.83 -0.09 0.63; 58% rests on samples worth 1 independent ones
300 K: E +25.2, F +23.1, S 0.082, C 0.015, lowest 16%, α 0.81 -0.07 0.64; 52% rests on samples worth 2 independent ones
450 K: E +25.5, F +22.0, S 0.090, C 0.030, lowest 12%, α 0.78 -0.06 0.65; 47% rests on samples worth 2 independent ones
600 K: E +26.0, F +20.7, S 0.102, C 0.054, lowest 9.1%, α 0.74 -0.07 0.66; 47% rests on samples worth 4 independent ones
750 K: E +26.9, F +19.3, S 0.117, C 0.077, lowest 6.5%, α 0.71 -0.09 0.68; 51% rests on samples worth 9 independent ones
900 K: E +28.0, F +17.7, S 0.133, C 0.096, lowest 4.5%, α 0.69 -0.12 0.69; 57% rests on samples worth 21 independent ones
1050 K: E +29.3, F +15.9, S 0.148, C 0.111, lowest 3.0%, α 0.66 -0.16 0.69; 65% rests on samples worth 44 independent ones
1200 K: E +30.8, F +13.9, S 0.164, C 0.122, lowest 2.0%, α 0.64 -0.20 0.69; 72% rests on samples worth 73 independent ones
1500 K: E +34.2, F +9.3, S 0.193, C 0.133, lowest 0.8%, α 0.57 -0.24 0.67; 83% rests on samples worth 112 independent ones
1800 K: E +37.6, F +3.9, S 0.217, C 0.126, lowest 0.4%, α 0.49 -0.25 0.64; 90% rests on samples worth 101 independent ones

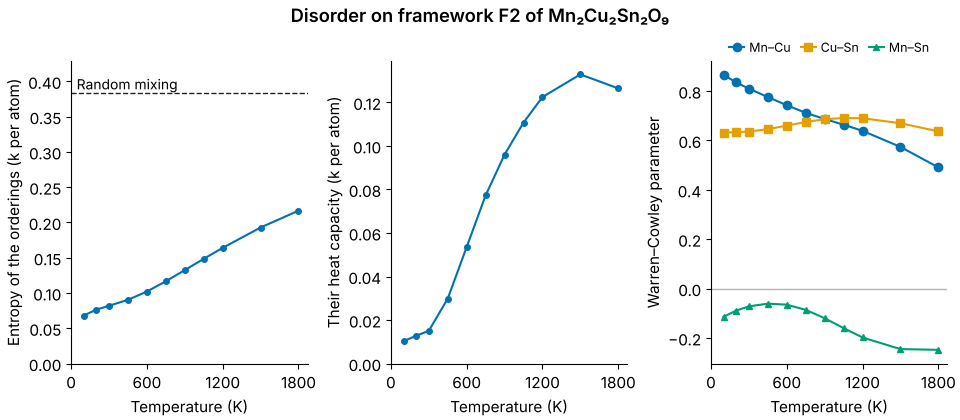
The orderings of framework F2 in equilibrium, without vibrations. Their entropy is 0.082 k per atom at 300 K and 0.133 at 900 K, against 0.383 for random mixing. A negative Warren–Cowley parameter means that unlike neighbours are commoner than by chance.

The lowest ordering of F2:
P1; a 6.893, b 8.112, c 13.374, α 75.5, β 75.8, γ 69.8
Mn 0.164 0.422 0.917
Mn 0.001 0.254 0.760
Mn 0.672 0.422 0.918
Mn 0.173 0.921 0.414
Mn 0.513 0.494 0.489
Mn 0.838 0.334 0.339
Mn 0.336 0.582 0.075
Mn 0.167 0.173 0.178
Cu 0.001 0.492 0.501
Cu 0.335 0.832 0.838
Cu 0.835 0.076 0.582
Cu 0.668 0.650 0.669
Cu 0.006 0.016 0.002
Cu 0.507 0.760 0.253
Cu 0.339 0.336 0.331
Cu 0.672 0.187 0.168
Sn 0.496 0.005 0.011
Sn 0.523 0.290 0.740
Sn 0.835 0.841 0.833
Sn 0.328 0.087 0.593
Sn 0.171 0.670 0.657
Sn 0.017 0.752 0.243
Sn 0.818 0.546 0.097
Sn 0.670 0.917 0.418
O 0.942 0.247 0.908
O 0.408 0.600 0.926
O 0.208 0.585 0.523
O 0.150 0.765 0.786
O 0.449 0.259 0.903
O 0.205 0.423 0.766
O 0.257 0.065 0.752
O 0.719 0.426 0.768
O 0.525 0.903 0.883
O 0.493 0.548 0.629
O 0.800 0.089 0.733
O 0.532 0.221 0.602
O 0.580 0.868 0.577
O 0.063 0.292 0.611
O 0.859 0.732 0.707
O 0.808 0.951 0.957
O 0.145 0.931 0.567
O 0.879 0.587 0.931
O 0.924 0.702 0.401
O 0.407 0.129 0.436
O 0.184 0.086 0.056
O 0.139 0.237 0.308
O 0.468 0.788 0.400
O 0.200 0.891 0.273
O 0.274 0.538 0.223
O 0.759 0.969 0.259
O 0.539 0.424 0.363
O 0.466 0.115 0.136
O 0.811 0.615 0.234
O 0.542 0.750 0.103
O 0.621 0.411 0.067
O 0.089 0.781 0.084
O 0.861 0.286 0.200
O 0.808 0.400 0.468
O 0.133 0.433 0.060
O 0.874 0.043 0.437
Mn has 4 or 5 O at 1.86–2.22 Å (uncounted ones from 2.27); Cu has 4 O at 1.86–2.04 Å; Sn has 6 O at 2.00–2.21 Å.
Volume 11.14 Å³/atom. Energy +24.9 meV/atom.

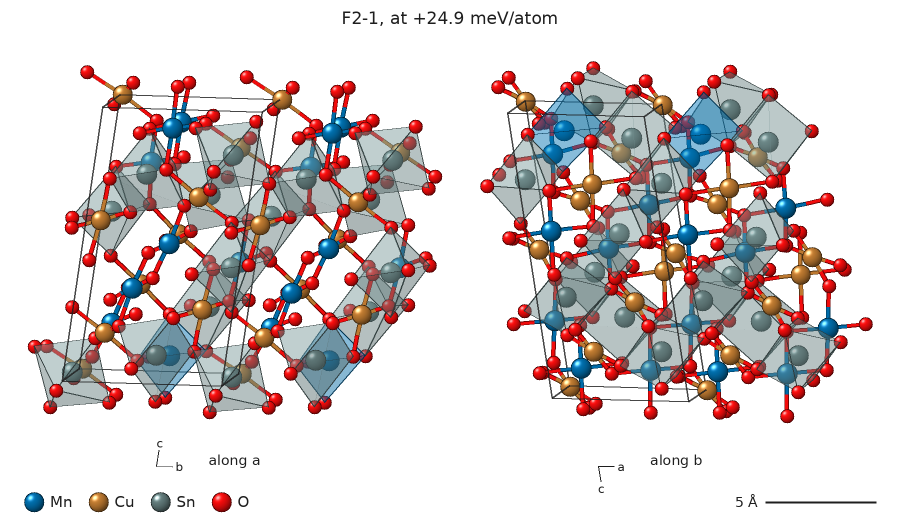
F2-1, at +24.9 meV/atom, seen along a (left) and along b (right), with its conventional cell outlined. Polyhedra are drawn round Mn and Sn where four to nine neighbours enclose it.

The special quasirandom structure of F2, relaxed:
P1; a 6.973, b 8.047, c 13.323, α 75.5, β 75.9, γ 70.0
Mn 0.165 0.424 0.917
Mn 0.514 0.269 0.745
Mn 0.345 0.826 0.831
Mn 0.351 0.081 0.587
Mn 0.844 0.086 0.584
Mn 0.665 0.429 0.918
Mn 0.337 0.332 0.338
Mn 0.672 0.183 0.171
Cu 0.000 0.485 0.499
Cu 0.662 0.664 0.663
Cu 0.516 0.488 0.497
Cu 0.839 0.328 0.335
Cu 0.336 0.576 0.077
Cu 0.838 0.589 0.078
Cu 0.164 0.203 0.164
Cu 0.670 0.918 0.423
Sn 0.497 0.008 0.008
Sn 0.006 0.257 0.750
Sn 0.840 0.831 0.830
Sn 0.177 0.665 0.651
Sn 0.190 0.972 0.403
Sn 0.953 0.037 0.035
Sn 0.986 0.744 0.255
Sn 0.486 0.692 0.259
O 0.926 0.238 0.908
O 0.411 0.613 0.921
O 0.202 0.567 0.524
O 0.154 0.750 0.790
O 0.461 0.264 0.897
O 0.200 0.404 0.761
O 0.264 0.046 0.742
O 0.733 0.450 0.765
O 0.527 0.911 0.872
O 0.484 0.556 0.633
O 0.812 0.100 0.739
O 0.554 0.209 0.613
O 0.574 0.883 0.573
O 0.085 0.274 0.594
O 0.862 0.755 0.694
O 0.810 0.938 0.958
O 0.140 0.929 0.569
O 0.876 0.583 0.923
O 0.909 0.693 0.412
O 0.392 0.121 0.435
O 0.195 0.107 0.034
O 0.154 0.229 0.308
O 0.463 0.783 0.391
O 0.189 0.875 0.272
O 0.276 0.543 0.236
O 0.744 0.969 0.268
O 0.529 0.434 0.358
O 0.473 0.104 0.138
O 0.806 0.609 0.229
O 0.542 0.750 0.098
O 0.606 0.389 0.066
O 0.086 0.785 0.096
O 0.862 0.264 0.201
O 0.819 0.390 0.472
O 0.127 0.450 0.052
O 0.878 0.056 0.446
Mn has 4 or 5 O at 1.81–2.24 Å (uncounted ones from 2.29); Cu has 4 to 6 O at 1.79–2.35 Å (uncounted ones from 2.40); Sn has 4 or 6 O at 1.95–2.31 Å; Mn–Sn contacts of 2.51 Å.
Volume 11.16 Å³/atom. Energy +137.3 meV/atom.

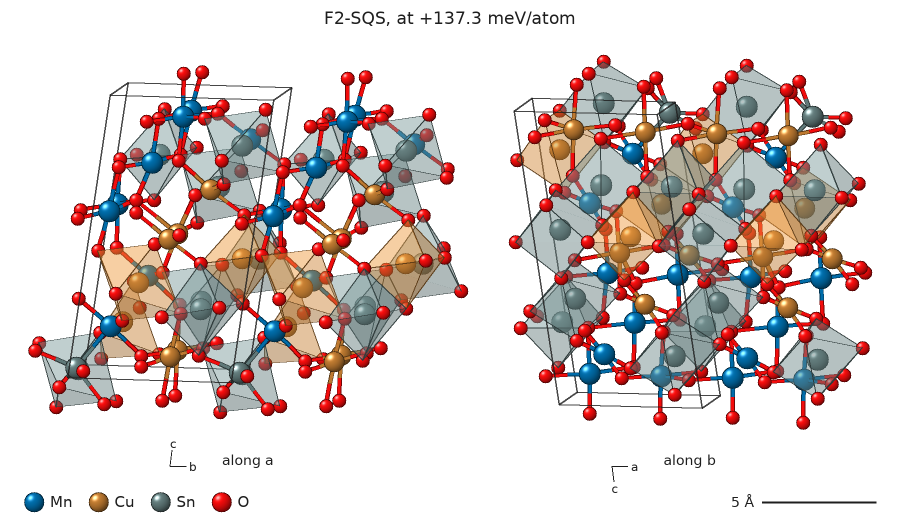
F2-SQS, at +137.3 meV/atom, seen along a (left) and along b (right), with its conventional cell outlined. Polyhedra are drawn round Cu and Sn where four to nine neighbours enclose it.

## Framework F3

Framework F3 was taken from state S566. In its cell of 60 atoms, Mn, Cu and Sn share sites, which gives 9465511770 arrangements. With the shared sites taken as alike it has space group P1, and 2 symmetry operations map the cell on itself. 1506 distinct ones were relaxed. A lattice cluster expansion proposed most of them, by importance sampling, but every energy is the potential's own.

At 300 K, kT = 0.02585 eV. For F3, the 10 largest terms g exp(−ΔE/kT), with ΔE in eV for the cell of 60 atoms above its lowest ordering, and g the number of arrangements that an ordering stands for:
100.1 × exp(−0.0546/0.02585) = 12.11
53.84 × exp(−0.0561/0.02585) = 6.147
7.219 × exp(−0.0082/0.02585) = 5.265
51.12 × exp(−0.0616/0.02585) = 4.714
2 × exp(−0.0000/0.02585) = 2
18.53 × exp(−0.0615/0.02585) = 1.717
2 × exp(−0.0081/0.02585) = 1.462
2 × exp(−0.0082/0.02585) = 1.459
2 × exp(−0.0082/0.02585) = 1.455
2 × exp(−0.0133/0.02585) = 1.197
The other 1496 orderings add 8.586.
Z = 46.11, so F = −kT ln Z = -0.0990 eV for the cell, or -1.65 meV/atom. The mean ΔE is 0.0491 eV, so S = ln Z + ⟨ΔE⟩/kT = 3.831 + 1.899 = 5.730 k for the cell, against ln 9465511770 = 22.971 k for a random arrangement.

At 900 K, kT = 0.07756 eV. For F3, the 10 largest terms g exp(−ΔE/kT), with ΔE in eV for the cell of 60 atoms above its lowest ordering, and g the number of arrangements that an ordering stands for:
100.1 × exp(−0.0546/0.07756) = 49.51
53.84 × exp(−0.0561/0.07756) = 26.12
51.12 × exp(−0.0616/0.07756) = 23.09
31.79 × exp(−0.0975/0.07756) = 9.044
18.53 × exp(−0.0615/0.07756) = 8.386
7.219 × exp(−0.0082/0.07756) = 6.498
13.3 × exp(−0.0784/0.07756) = 4.837
15.61 × exp(−0.0957/0.07756) = 4.546
33.41 × exp(−0.1576/0.07756) = 4.381
14.36 × exp(−0.1006/0.07756) = 3.927
The other 1496 orderings add 158.3.
Z = 298.7, so F = −kT ln Z = -0.4420 eV for the cell, or -7.37 meV/atom. The mean ΔE is 0.1424 eV, so S = ln Z + ⟨ΔE⟩/kT = 5.699 + 1.836 = 7.535 k for the cell, against ln 9465511770 = 22.971 k for a random arrangement.

For F3 against temperature: the mean energy and the free energy of the arrangements (meV/atom above the lowest state, without vibrations), their entropy and heat capacity (k per atom), the lowest ordering's share, and the Warren–Cowley parameters of nearest shared sites (Mn-Cu, Mn-Sn, Cu-Sn), which are negative where unlike neighbours are commoner than by chance. Where the atoms' sizes differ much, that shell can miss the longer bonds, and since the parameters are normalised by the overall composition they can then pass their usual bounds. An ordering's symmetry copies count as arrangements here. A random arrangement's entropy is 0.383 k per atom.
100 K: E +27.2, F +26.8, S 0.051, C 0.027, lowest 25%, α -0.44 0.42 0.05; 40% rests on samples worth 1 independent ones
200 K: E +27.6, F +26.2, S 0.082, C 0.044, lowest 9.5%, α -0.47 0.38 0.09; 66% rests on samples worth 4 independent ones
300 K: E +27.9, F +25.4, S 0.096, C 0.024, lowest 4.3%, α -0.49 0.35 0.12; 79% rests on samples worth 6 independent ones
450 K: E +28.1, F +24.1, S 0.104, C 0.020, lowest 2.1%, α -0.50 0.34 0.14; 84% rests on samples worth 7 independent ones
600 K: E +28.4, F +22.7, S 0.110, C 0.025, lowest 1.3%, α -0.50 0.34 0.14; 84% rests on samples worth 9 independent ones
750 K: E +28.8, F +21.3, S 0.117, C 0.037, lowest 0.9%, α -0.50 0.34 0.14; 84% rests on samples worth 11 independent ones
900 K: E +29.4, F +19.7, S 0.126, C 0.059, lowest 0.7%, α -0.49 0.33 0.14; 85% rests on samples worth 16 independent ones
1050 K: E +30.4, F +18.0, S 0.137, C 0.090, lowest 0.5%, α -0.48 0.33 0.14; 86% rests on samples worth 23 independent ones
1200 K: E +31.8, F +16.1, S 0.151, C 0.121, lowest 0.4%, α -0.47 0.32 0.14; 88% rests on samples worth 34 independent ones
1500 K: E +35.3, F +11.8, S 0.181, C 0.142, lowest 0.2%, α -0.43 0.29 0.12; 92% rests on samples worth 38 independent ones
1800 K: E +38.8, F +6.8, S 0.206, C 0.129, lowest 0.1%, α -0.40 0.27 0.10; 95% rests on samples worth 22 independent ones

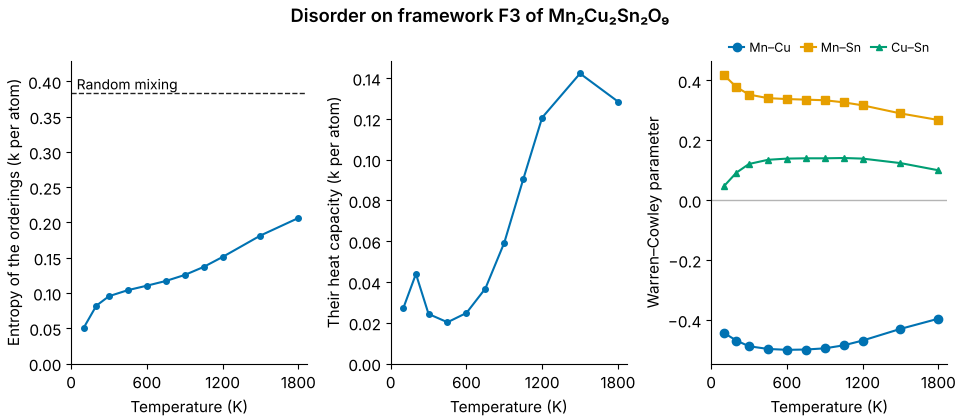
The orderings of framework F3 in equilibrium, without vibrations. Their entropy is 0.096 k per atom at 300 K and 0.126 at 900 K, against 0.383 for random mixing. A negative Warren–Cowley parameter means that unlike neighbours are commoner than by chance.

The lowest ordering of F3:
P-1; a 8.345, b 9.007, c 9.485, α 103.7, β 97.9, γ 105.7
Mn 2i 0.914 0.599 0.915
Mn 2i 0.591 0.897 0.924
Mn 2i 0.414 0.104 0.412
Mn 2i 0.590 0.898 0.257
Cu 2i 0.244 0.740 0.422
Cu 2i 0.741 0.253 0.241
Cu 2i 0.095 0.398 0.758
Cu 2i 0.252 0.752 0.086
Sn 2i 0.002 0.009 0.837
Sn 2i 0.089 0.378 0.420
Sn 1e 0.500 0.500 0.000
Sn 2i 0.495 0.500 0.327
Sn 1b 0.000 0.000 0.500
O 2i 0.003 0.762 0.445
O 2i 0.326 0.428 0.124
O 2i 0.831 0.927 0.959
O 2i 0.122 0.539 0.283
O 2i 0.508 0.265 0.268
O 2i 0.872 0.438 0.060
O 2i 0.168 0.073 0.705
O 2i 0.978 0.234 0.894
O 2i 0.973 0.221 0.219
O 2i 0.624 0.059 0.102
O 2i 0.857 0.418 0.410
O 2i 0.487 0.737 0.064
O 2i 0.338 0.433 0.796
O 2i 0.377 0.942 0.233
O 2i 0.832 0.928 0.628
O 2i 0.340 0.421 0.462
O 2i 0.370 0.939 0.561
O 2i 0.479 0.732 0.395
Mn has 4 or 5 O at 1.88–2.22 Å (uncounted ones from 2.27); Cu has 4 or 5 O at 1.84–2.30 Å; Sn has 6 O at 1.99–2.16 Å.
Volume 10.85 Å³/atom. Energy +27.1 meV/atom.

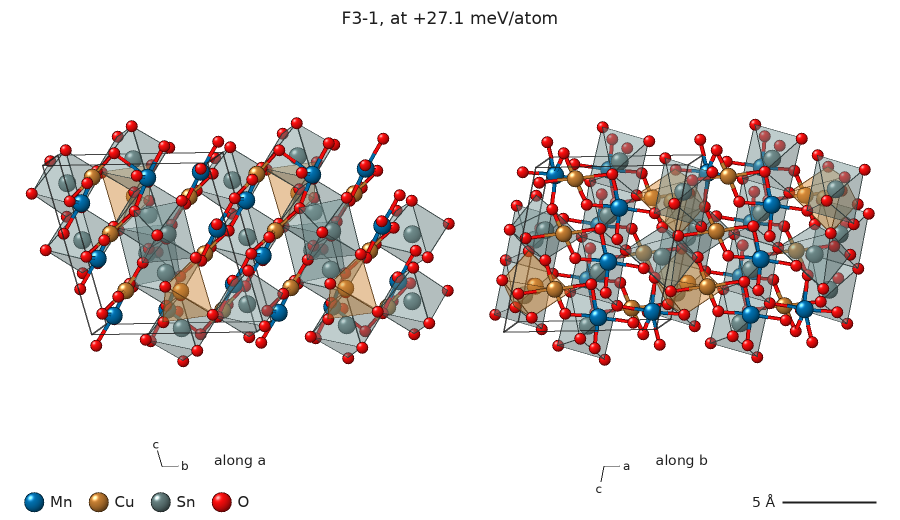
F3-1, at +27.1 meV/atom, seen along a (left) and along b (right), with its conventional cell outlined. Polyhedra are drawn round Cu and Sn where four to nine neighbours enclose it.

The special quasirandom structure of F3, relaxed:
P1; a 8.441, b 8.666, c 10.004, α 107.6, β 92.5, γ 106.7
Mn 0.287 0.691 0.612
Mn 0.997 0.994 0.013
Mn 0.906 0.608 0.404
Mn 0.637 0.842 0.150
Mn 0.220 0.701 0.253
Mn 0.680 0.866 0.484
Mn 0.579 0.493 0.550
Mn 0.649 0.857 0.830
Cu 0.124 0.350 0.331
Cu 0.237 0.732 0.910
Cu 0.044 0.967 0.712
Cu 0.908 0.613 0.058
Cu 0.737 0.229 0.097
Cu 0.172 0.361 0.651
Cu 0.914 0.606 0.743
Cu 0.801 0.204 0.801
Sn 0.137 0.350 0.985
Sn 0.411 0.054 0.572
Sn 0.045 0.994 0.389
Sn 0.386 0.097 0.234
Sn 0.397 0.120 0.908
Sn 0.759 0.230 0.414
Sn 0.572 0.507 0.874
Sn 0.502 0.510 0.201
O 0.210 0.140 0.566
O 0.455 0.732 0.234
O 0.947 0.208 0.053
O 0.305 0.943 0.362
O 0.653 0.617 0.395
O 0.010 0.742 0.252
O 0.388 0.403 0.976
O 0.134 0.589 0.053
O 0.131 0.599 0.418
O 0.829 0.380 0.285
O 0.256 0.421 0.202
O 0.959 0.840 0.519
O 0.145 0.102 0.237
O 0.778 0.897 0.025
O 0.614 0.059 0.229
O 0.341 0.960 0.030
O 0.470 0.706 0.897
O 0.510 0.266 0.424
O 0.679 0.622 0.092
O 0.036 0.292 0.785
O 0.477 0.829 0.562
O 0.786 0.440 0.882
O 0.156 0.105 0.911
O 0.479 0.247 0.758
O 0.795 0.926 0.341
O 0.662 0.096 0.544
O 0.621 0.084 0.901
O 0.273 0.926 0.706
O 0.811 0.966 0.737
O 0.515 0.271 0.131
O 0.682 0.639 0.742
O 0.362 0.496 0.572
O 0.137 0.585 0.716
O 0.800 0.471 0.554
O 0.996 0.239 0.447
O 0.019 0.779 0.922
Mn has 4 to 6 O at 1.82–2.25 Å (uncounted ones from 2.30); Cu has 4 or 5 O at 1.87–2.31 Å (uncounted ones from 2.32); Sn has 6 or 7 O at 1.98–2.38 Å.
Volume 11.02 Å³/atom. Energy +90.5 meV/atom.

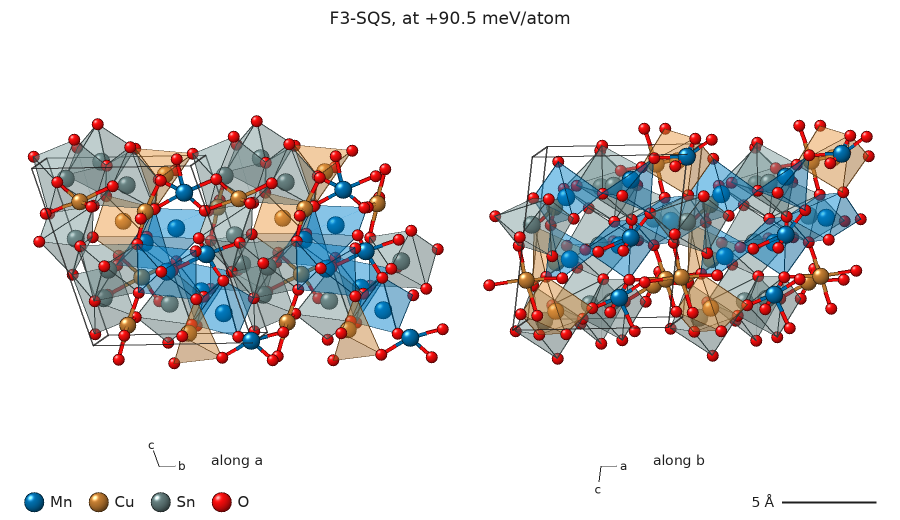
F3-SQS, at +90.5 meV/atom, seen along a (left) and along b (right), with its conventional cell outlined. Polyhedra are drawn round Mn, Cu and Sn where four to nine neighbours enclose it.

## Competing phases

139 phases of these elements were relaxed in the same potential. They are known or predicted structures, some with an element swapped. The lowest mixture of them with the composition Mn2Cu2Sn2O9, by shares of the atoms, with formation energies in eV per atom:
0.3333 of Mn2O3 (C2/c), -2.0090
0.4000 of SnO2 (P42/mnm), -1.9610
0.2667 of CuO (C2/c), -0.7342
The mixture's formation energy is -1.6498 and that of the lowest state of Mn2Cu2Sn2O9 is -1.6202 eV per atom, so the crystal lies 29.6 meV/atom above the mixture at 0 K, without zero-point energy. At 0 K in this potential, Mn2Cu2Sn2O9 is unstable against decomposition into Mn2O3, SnO2 and CuO. A competing phase that the list lacks would raise that height.

Other phases, with the space group that each started in, its formation energy in eV per atom and its height in meV per atom above that mixture's plane, which isn't unique, as the mixture has fewer phases than elements:
MnCuO2 (C2/m) -1.491, 0
Mn2O3 (Pbca) -2.009, 0
CuO (Cccm) -0.734, 0
CuO (P42/mmc) -0.733, +1
SnO2 (Pbcn) -1.950, +11
Mn3Cu3O8 (P4332) -1.418, +11
Mn3O4 (I41/amd) -2.063, +14
Mn5O8 (C2/m) -1.956, +17
Mn15SnO24 (R-3) -2.000, +17
Mn2CuO4 (Imma) -1.626, +19
Mn3O4 (I41/a) -2.055, +22
Mn3Cu3O8 (R-3m) -1.404, +25
Mn3Cu2O8 (C2/m) -1.478, +28
Mn5CuO8 (R-3m) -1.829, +32
Mn3O4 (C2/m) -2.041, +37
Mn2CuO4 (Fd-3m) -1.605, +40
Mn2O3 (C2/c) -1.968, +41
Cu4O3 (I41/amd) -0.646, +42
Mn4O7 (P-1) -1.874, +48
MnCuO2 (R-3m) -1.440, +52
MnCuO2 (P63/mmc) -1.439, +52
Mn3O5 (P-1) -1.897, +52
Mn3O5 (C2/c) -1.896, +53
Cu6SnO8 (Fm-3m) -0.924, +56
MnO2 (P42/mnm) -1.793, +57
MnO2 (Pnnm) -1.793, +57
MnCuO3 (R-3) -1.344, +59
Mn3O4 (Pbcm) -2.018, +60
MnSn2O6 (P42/mnm) -1.862, +62
Mn6O11 (P-1) -1.835, +62
Mn7O13 (P-1) -1.826, +63
MnO2 (C2/m) -1.786, +64
Mn5O9 (P-1) -1.842, +65
MnO2 (Pnma) -1.781, +68
Mn7O12 (Im-3) -1.865, +69
MnSnO3 (R-3) -2.002, +73
MnSnO4 (Cmmm) -1.820, +85
MnSnO3 (R3c) -1.989, +87
Mn2O3 (R-3c) -1.921, +88
Cu2O (Pn-3m) -0.535, +93
MnSnO4 (I41md) -1.811, +95
Mn5SnO8 (R-3m) -2.000, +101
Mn5O8 (F-43m) -1.869, +104
Mn5O8 (R-3m) -1.867, +105
Mn2SnO4 (Imma) -2.014, +111
Mn6O11 (P63/mmc) -1.785, +112
Mn15O28 (P-1) -1.775, +112
Cu8O7 (Cm) -0.600, +113
Mn3SnO8 (P63mc) -1.764, +114
Mn2CuO5 (C2/c) -1.455, +116
Mn2Sn3O8 (C2/m) -1.929, +120
Cu8O7 (C2) -0.590, +123
Mn5SnO8 (C2) -1.958, +143
Mn5SnO8 (I-4m2) -1.958, +143
Cu3Sn4O12 (Im-3) -1.380, +145
Mn4Cu3O12 (Im-3) -1.310, +146
Mn9O10 (P-1) -1.992, +194
Mn10O11 (P-1) -1.990, +201
Cu3O4 (P21/c) -0.568, +212
Mn10O11 (P-1) -1.972, +219
Mn17O18 (P-1) -1.986, +227
MnO (Fm-3m) -2.009, +239
MnO (Pmmn) -2.009, +239
Mn5CuO12 (C2/m) -1.430, +252
Mn2Cu3O8 (P-1) -1.011, +263
MnO (P63mc) -1.961, +286
MnO (I-4m2) -1.950, +298
Mn2Cu2O7 (Fdd2) -1.052, +320
Mn2Cu2O7 (C2/c) -1.040, +331
Cu3O4 (Ibam) -0.446, +334
Cu2O3 (Fdd2) -0.433, +365
Cu (Fm-3m) 0.000, +416
Cu2O3 (Ia-3) -0.381, +417
Cu (P63/mmc) 0.003, +419
Cu (P63/mmc) 0.008, +423
Sn2O3 (R-3) -1.689, +454
Mn8O21 (P-1) -1.143, +570
Sn3O4 (P42/mbc) -1.638, +582
Sn3O4 (Pbam) -1.638, +582
MnO3 (Imma) -0.939, +712
Sn5O6 (P21/c) -1.571, +720
Mn2O7 (P21/c) -0.839, +745
MnCu8 (I4/mmm) 0.018, +770
Cu8Sn (I4/mmm) -0.007, +782
MnCu5 (C2/m) 0.021, +941
Cu5Sn (R32) -0.018, +957
SnO (P4/nmm) -1.431, +984
SnO (Cmce) -1.431, +984
SnO (Pca21) -1.421, +994
MnCu4 (I4/m) 0.003, +1024
O2 (C2/m) 0.000, +1053
O2 (P41212) 0.003, +1056
Mn9Cu31 (P4/m) 0.012, +1109
Cu10Sn3 (P63/m) -0.049, +1142
Cu3Sn (P63/mmc) -0.059, +1197
Cu3Sn (Cmcm) -0.059, +1197
MnCu3 (P63/mmc) 0.025, +1197
Cu3Sn (Pmmn) -0.059, +1197
Mn2Cu5 (C2/m) 0.018, +1298
MnCu2 (I4/mmm) 0.009, +1433
MnCu4Sn (F-43m) -0.041, +1439
Cu2Sn (P4/nmm) -0.029, +1506
Cu5Sn4 (P21/c) -0.047, +1862
Cu5Sn4 (C2) -0.043, +1866
Cu6Sn5 (C2/c) -0.049, +1895
Cu19Sn16 (P1) -0.045, +1907
MnCu (Pm-3m) 0.045, +1974
MnCu2Sn (Fm-3m) -0.033, +1980
CuSn (P63/mmc) -0.041, +2056
MnCuSn (F-43m) -0.048, +2497
Mn (I-43m) 0.000, +3443
Mn (P4132) 0.033, +3475
Mn (Fm-3m) 0.045, +3488
Mn3Sn (P63/mmc) -0.019, +3508
Mn3Sn (Pmmn) -0.008, +3519
Mn3Sn2 (Pnma) -0.057, +3519
Mn3Sn (Pm-3m) -0.004, +3523
MnSn (P6/mmm) -0.069, +3540
Mn3Sn2 (R-3m) -0.030, +3546
Mn2Sn (P63/mmc) 0.009, +3563
Mn5Sn3 (P63/mcm) 0.028, +3596
Mn7Sn8 (P2/m) -0.016, +3605
MnSn2 (I4/mcm) -0.049, +3616
MnSn2 (Fddd) -0.042, +3624
MnSn (P63/mmc) 0.047, +3657
Sn (Fd-3m) 0.000, +3777
Sn (I41/amd) 0.037, +3814
Sn (Pm-3n) 0.063, +3840
Sn (I4/mmm) 0.085, +3862

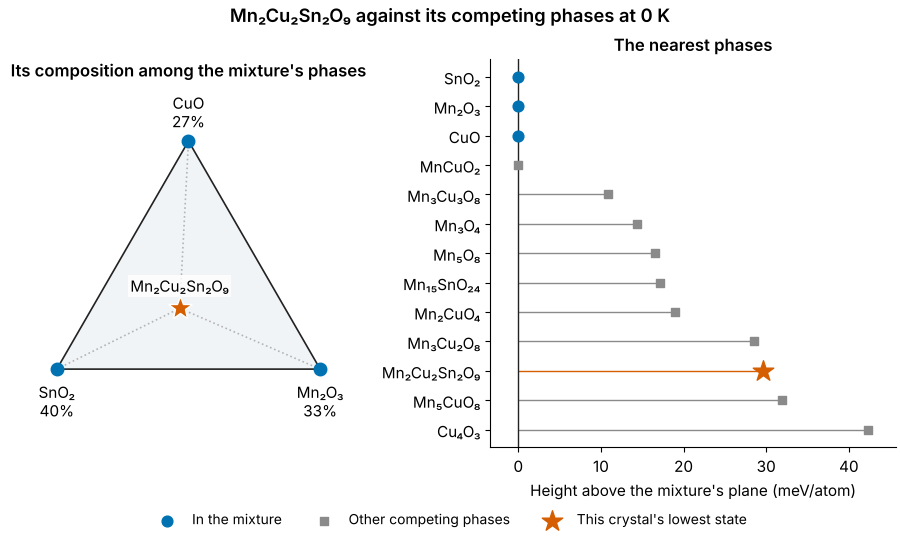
At 0 K the lowest state of Mn2Cu2Sn2O9 lies 29.6 meV/atom above the lowest mixture of the competing phases that were tried, which by shares of the atoms is 40% SnO2, 33% Mn2O3 and 27% CuO. On the right, the lowest form of each nearby phase is set against a plane through the mixture's energies. With fewer phases than elements that plane isn't unique, so the other phases' heights depend on its choice.

## The polymorphs against temperature

A polymorph is one ordered structure, or one framework with all its orderings, and states of nearly the same structure count as one. Its free energy is its static energy, with the free energy of its own orderings if it has any, plus harmonic vibrations, which for a framework are interpolated between those of up to three orderings. The symmetry copies of a framework's lowest ordering don't count as entropy in it, though some may remain where its symmetry wasn't found. Polymorphs don't mix: at each temperature the crystal takes the one of lowest free energy. The harmonic estimate flatters floppy frameworks, above all when hot, and knows nothing of melting. Orderings are worked out for only a few frameworks at most, so any other polymorph has no entropy of mixing, and its free energy is an upper bound.

The polymorphs in order of free energy at 300 K, with the space group (at a tolerance of its own, so it can differ from the other tables') and the volume in Å³/atom of the lowest state, and the energy in meV per atom above the products: static, and then the free energy at 100, 300, 600 and 900 K:
F1, P-1, 10.85: +29.6; +28.6, +27.7, +26.1, +24.3 (orderings of one framework)
F2, P1, 11.14: +54.6; +53.6, +51.0, +46.6, +41.2 (orderings of one framework)
F3, P-1, 10.85: +56.7; +55.4, +53.2, +49.0, +44.3 (orderings of one framework)
S869, P1, 10.96: +64.9; +63.2, +62.0, +59.8, +57.5 (vibrations borrowed from the most alike state)
S977, P1, 10.76: +66.9; +65.0, +64.2, +62.6, +60.7
S957, P1, 10.66: +66.6; +65.4, +65.1, +64.2, +63.3
S976, P1, 10.66: +66.9; +65.8, +65.4, +64.6, +63.6
S1043, P1, 11.04: +68.3; +67.6, +66.0, +63.7, +61.4 (vibrations borrowed from the most alike state)
S1091, P1, 10.79: +69.8; +68.1, +67.5, +65.9, +64.2 (vibrations borrowed from the most alike state)
S1106, P1, 10.78: +70.2; +68.5, +67.8, +66.3, +64.6 (vibrations borrowed from the most alike state)
S1145, P1, 10.78: +71.5; +69.7, +69.0, +67.5, +65.8 (vibrations borrowed from the most alike state)

Would Mn2Cu2Sn2O9 split into other compounds? At each temperature in K, its lowest polymorph, that polymorph's free energy in meV per atom above the products', so that it splits where this is positive, and the reaction:
0 (static): S1, +29.6; Mn2Cu2Sn2O9 → Mn2O3 + 2 SnO2 + 2 CuO
100: F1, +28.6; Mn2Cu2Sn2O9 → Mn2O3 + 2 SnO2 + 2 CuO
200: F1, +28.2; Mn2Cu2Sn2O9 → Mn2O3 + 2 SnO2 + 2 CuO
300: F1, +27.7; Mn2Cu2Sn2O9 → Mn2O3 + 2 SnO2 + 2 CuO
450: F1, +26.9; Mn2Cu2Sn2O9 → Mn2O3 + 2 SnO2 + 2 CuO
600: F1, +26.1; Mn2Cu2Sn2O9 → Mn2O3 + 2 SnO2 + 2 CuO
750: F1, +25.2; Mn2Cu2Sn2O9 → Mn2O3 + 2 SnO2 + 2 CuO
900: F1, +24.3; Mn2Cu2Sn2O9 → Mn2O3 + 2 SnO2 + 2 CuO

In this potential, at 100, 200, 300, 450, 600, 750 and 900 K Mn2Cu2Sn2O9 is unstable, and would split into CuO, Mn2O3 and SnO2. The products are the lowest mixture of the competing phases at each temperature, as ordered harmonic solids or ideal gases at 1 bar. There are no liquids, so a temperature at which a gas appears is rough. They form no solid solutions, which flatters a hot crystal. Nothing here says how fast it would split.

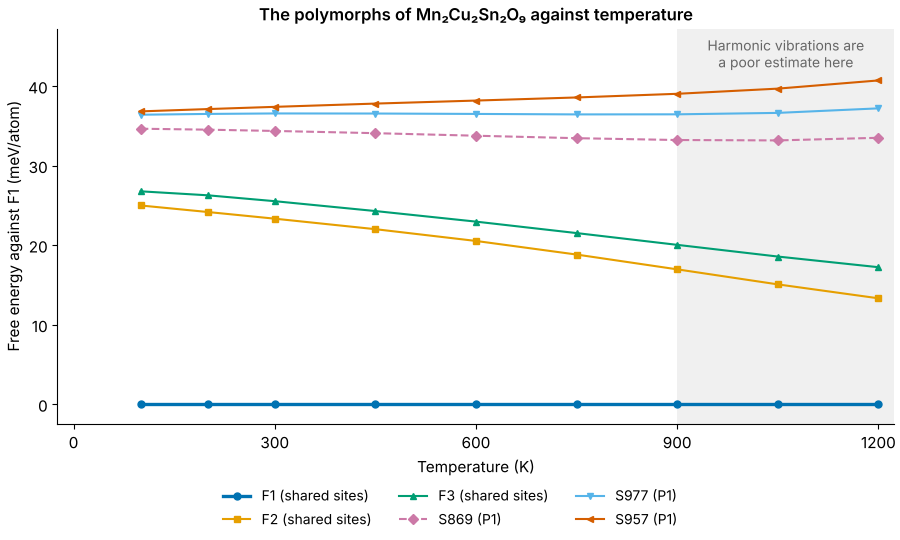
The free energies of the 6 polymorphs that come nearest to the lowest at some temperature up to 900 K, each with harmonic vibrations and any orderings of its own. The lowest is F1 from 100 to 900 K. The next is F2 at 300 K, 23.3 meV/atom higher, and F2 at 900 K, 16.9 meV/atom higher. Dashed lines are rough: S869 has a like state's vibrations.

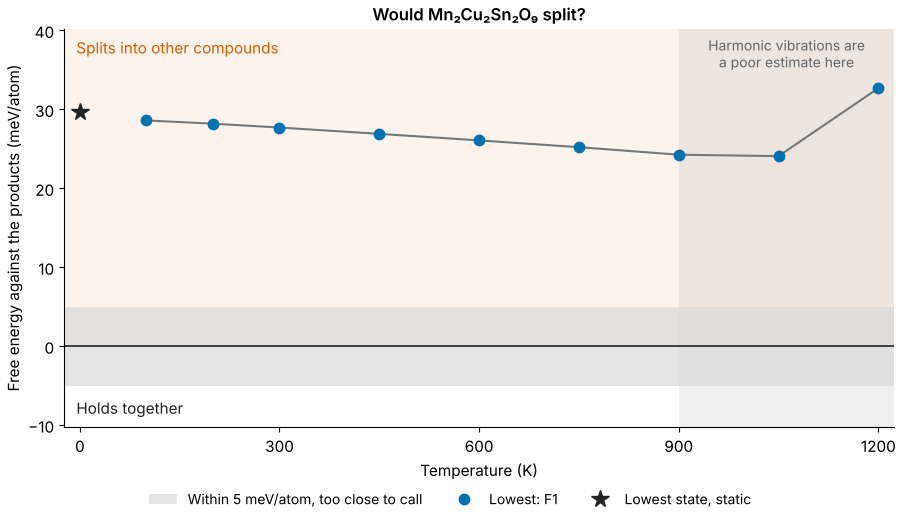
The free energy of the lowest polymorph against the lowest products at each temperature, in the learned potential with harmonic vibrations on both sides. It lies at +27.7 meV/atom at 300 K and +24.3 at 900 K. The products are CuO, Mn2O3 and SnO2 at 300 K, and the same at 900 K. By 1200 K they are MnCuO2, SnO2 and O2 gas. They form no solid solutions, and nothing is allowed to melt.
